# Charges and bonding: PoGeO3, polymorph S7

The nominal charges in PoGeO3 are Po +2, Ge +4 and O -2.

It is one ordered structure, in space group Cc.

Bader's analysis divides space at the surfaces across which the electron density has no gradient, so that each nucleus has a basin. The basins were found in the density of all electrons, rebuilt from the projector-augmented waves, with the weights of Yu and Trinkle in critic2. The smooth valence density was then added up in them, since a grid can't resolve the cusps at the nuclei.

The cell has 20 atoms, and these vectors in Å, which fix the axes x, y and z and all fractional coordinates: a₁ = (4.8670, -0.0258, 0.3379); a₂ = (-1.7670, 6.6230, -0.0690); a₃ = (0.2880, -3.3820, 8.6023). The density is that of r²SCAN+rVV10 in VASP at 600 eV, on a 5×4×3 mesh of k-points, and is tabulated on a grid of 72×100×144 points.

```
       N       E                     dE             d eps       ncg     rms          rms(c)
DAV:   1    -0.385722772168E+03   -0.38572E+03   -0.44014E+00 11056   0.256E+01    0.287E+00
DAV:   2    -0.385737691918E+03   -0.14920E-01   -0.76283E-01 13064   0.140E+01    0.287E+00
DAV:   3    -0.385758548758E+03   -0.20857E-01   -0.25713E-01 14528   0.415E+00    0.263E+00
DAV:   4    -0.385761432506E+03   -0.28837E-02   -0.24589E-02 13736   0.175E+00    0.146E+00
DAV:   5    -0.385762192230E+03   -0.75972E-03   -0.12136E-02 12760   0.183E+00    0.606E-01
DAV:   6    -0.385762289030E+03   -0.96800E-04   -0.58834E-03 14152   0.105E+00    0.174E-01
DAV:   7    -0.385762378468E+03   -0.89438E-04   -0.10710E-03 12664   0.198E-01    0.119E-01
DAV:   8    -0.385762415159E+03   -0.36691E-04   -0.73666E-05  9968   0.112E-01    0.921E-02
DAV:   9    -0.385762459439E+03   -0.44280E-04   -0.40317E-05  8680   0.986E-02    0.335E-02
DAV:  10    -0.385762452984E+03    0.64553E-05   -0.23774E-05  6840   0.771E-02    0.235E-02
DAV:  11    -0.385762452893E+03    0.90458E-07   -0.48653E-06  4816   0.247E-02
   1 F= -.38576245E+03 E0= -.38576245E+03  d E =-.395057E-66
```

This is critic2's table, with the atoms in order of atomic number. Volumes are in bohr³, each of 0.14818 Å³. The last column has the valence electrons in each basin, and the columns cp, ncp and mult, which label the sites, aren't used. Nor are Pop and Lap, the sums of the whole density and its Laplacian, which the cusps spoil.

```
* Integrated atomic properties
# Integrable properties 1 to 4
# Id   cp   ncp   Name  Z   mult     Volume            Pop             Lap          electrons
  1    1    1      O    8   --   8.54650624E+01  9.27206552E+00 -3.27427724E+00  7.29351405E+00
  2    2    1      O    8   --   8.54636622E+01  9.32069866E+00  1.09619842E+00  7.29346110E+00
  3    3    2      O    8   --   7.93654576E+01  9.25620164E+00  2.34190286E-01  7.26344575E+00
  4    4    3      O    8   --   8.72752389E+01  9.22906117E+00  2.87926613E+00  7.24389994E+00
  5    5    2      O    8   --   7.92443859E+01  9.22750830E+00  5.87874667E+00  7.26113811E+00
  6    6    3      O    8   --   8.68281419E+01  9.22832047E+00 -3.48786607E+00  7.23884365E+00
  7    7    4      O    8   --   8.68047888E+01  9.22888028E+00 -2.52203556E+00  7.23910598E+00
  8    8    5      O    8   --   7.92592574E+01  9.22489144E+00  9.37306172E+00  7.26101802E+00
  9    9    4      O    8   --   8.72703651E+01  9.22876175E+00  7.86832349E+00  7.24398862E+00
  10   10   5      O    8   --   7.93777901E+01  9.25043900E+00  6.05732855E-02  7.26331894E+00
  11   11   6      O    8   --   8.54299123E+01  9.34611305E+00  1.07831536E+00  7.29353963E+00
  12   12   6      O    8   --   8.54514116E+01  9.28165712E+00 -2.09046706E+00  7.29364486E+00
  13   13   7      Ge   32  --   4.17292222E+01  3.15719137E+01  1.72879362E+00  1.15103890E+01
  14   14   8      Ge   32  --   4.17733535E+01  2.95399648E+01 -9.04418996E-02  1.14935097E+01
  15   15   8      Ge   32  --   4.17644164E+01  2.96265241E+01  3.28561611E-01  1.14932828E+01
  16   16   7      Ge   32  --   4.17296286E+01  3.12622372E+01  1.54632685E+00  1.15103681E+01
  17   17   9      Po   84  --   1.38146800E+02  8.34077902E+01 -1.13675550E+01  1.62218449E+01
  18   18   10     Po   84  --   2.09773268E+02  7.87795098E+01 -1.10719665E+00  1.71798900E+01
  19   19   10     Po   84  --   2.09808923E+02  7.93905912E+01 -2.96178187E+00  1.71796192E+01
  20   20   9      Po   84  --   1.38209455E+02  7.95620393E+01 -5.17073612E+00  1.62221799E+01
------------------------------------------------------------------------------------------------
  Sum                            1.87017054E+03  5.54235169E+02  1.09112719E-11  2.00000002E+02
```

critic2 took 2.4 s, reading the grids included, with 16 threads (AMD EPYC).

The basins hold 200.000 of the cell's 200 valence electrons, and fill 277.13 of its 277.13 Å³. An atom's charge is the valence count that the calculation gives it, less the electrons N in its basin. Its radius is that of a sphere of the basin's volume.

| Site | Atoms | Fractional position | Valence | N | Charge (e) | Volume (Å³) | Radius (Å) |
| --- | --- | --- | --- | --- | --- | --- | --- |
| Po1 | 2 | 0.748 0.720 0.442 | 18 | 16.222 | +1.778 | 20.48 | 1.70 |
| Po2 | 2 | 0.250 0.603 0.206 | 18 | 17.180 | +0.820 | 31.09 | 1.95 |
| Ge1 | 2 | 0.750 0.958 0.915 | 14 | 11.510 | +2.490 | 6.18 | 1.14 |
| Ge2 | 2 | 0.750 0.131 0.262 | 14 | 11.493 | +2.507 | 6.19 | 1.14 |
| O1 | 2 | 0.865 0.895 0.085 | 6 | 7.293 | -1.293 | 12.66 | 1.45 |
| O2 | 2 | 0.633 0.039 0.763 | 6 | 7.262 | -1.262 | 11.75 | 1.41 |
| O3 | 2 | 0.167 0.966 0.593 | 6 | 7.241 | -1.241 | 12.90 | 1.45 |
| O4 | 2 | 0.333 0.627 0.593 | 6 | 7.242 | -1.242 | 12.90 | 1.45 |
| O5 | 2 | 0.868 0.724 0.763 | 6 | 7.262 | -1.262 | 11.75 | 1.41 |
| O6 | 2 | 0.636 0.190 0.085 | 6 | 7.294 | -1.294 | 12.66 | 1.45 |

For an error bar the charges were found again in r²SCAN with lighter settings: 500 eV, a 3×2×2 mesh, a grid of 60×90×120 points and no rVV10.

```
* Integrated atomic properties
# Integrable properties 1 to 4
# Id   cp   ncp   Name  Z   mult     Volume            Pop             Lap          electrons
  1    1    1      O    8   --   8.55329504E+01  9.29579214E+00  9.14855265E+00  7.29457132E+00
  2    2    1      O    8   --   8.55418462E+01  9.48532870E+00  5.14462490E-02  7.29445164E+00
  3    3    2      O    8   --   7.94396143E+01  9.24447348E+00 -7.92083845E-01  7.26421874E+00
  4    4    3      O    8   --   8.73678294E+01  9.41104111E+00  2.99939216E+01  7.24581892E+00
  5    5    2      O    8   --   7.93784481E+01  9.26602218E+00  3.29824917E+01  7.26286691E+00
  6    6    3      O    8   --   8.70377533E+01  9.27005351E+00  1.59124540E+01  7.24218655E+00
  7    7    4      O    8   --   8.70137828E+01  9.26986495E+00  1.87735351E+01  7.24240952E+00
  8    8    5      O    8   --   7.93917762E+01  9.26072893E+00  2.32937100E+01  7.26268871E+00
  9    9    4      O    8   --   8.73633210E+01  9.41003545E+00  1.68335053E+01  7.24591839E+00
  10   10   5      O    8   --   7.94548156E+01  9.24247673E+00 -1.04739211E+00  7.26414925E+00
  11   11   6      O    8   --   8.55098023E+01  9.44615251E+00  2.92776583E-02  7.29456405E+00
  12   12   6      O    8   --   8.55146821E+01  9.28354316E+00  1.35067945E+01  7.29453012E+00
  13   13   7      Ge   32  --   4.16221431E+01  3.01118225E+01 -1.25743733E-01  1.15101946E+01
  14   14   8      Ge   32  --   4.17291933E+01  2.83200488E+01  2.06240405E+00  1.14927798E+01
  15   15   8      Ge   32  --   4.17231977E+01  2.83086833E+01  3.11393318E+00  1.14926672E+01
  16   16   7      Ge   32  --   4.16157385E+01  3.06109508E+01 -3.12726202E-02  1.15099775E+01
  17   17   9      Po   84  --   1.37927826E+02  9.91379574E+01 -5.67900777E+01  1.62171419E+01
  18   18   10     Po   84  --   2.09488847E+02  7.78283828E+01 -9.36168927E+00  1.71757924E+01
  19   19   10     Po   84  --   2.09526287E+02  7.82995962E+01 -1.21628977E+01  1.71755511E+01
  20   20   9      Po   84  --   1.37990688E+02  1.11416146E+02 -8.53908690E+01  1.62175086E+01
------------------------------------------------------------------------------------------------
  Sum                            1.87017054E+03  5.95919101E+02 -2.37463382E-11  1.99999987E+02
```

critic2 took 1.3 s, reading the grids included, with 16 threads (AMD EPYC).

Then they were found with those settings in the hybrid HSE06.

```
       N       E                     dE             d eps       ncg     rms          rms(c)
DAV:   1    -0.144412403472E+03   -0.14441E+03   -0.28729E+00  3018   0.207E+01    0.381E+00
DAV:   2    -0.144462192467E+03   -0.49789E-01   -0.38945E-01  3168   0.401E+00    0.146E+00
DAV:   3    -0.144461047986E+03    0.11445E-02   -0.28211E-02  2950   0.132E+00    0.983E-01
DAV:   4    -0.144458979038E+03    0.20689E-02   -0.31632E-03  1722   0.536E-01    0.736E-01
DAV:   5    -0.144457892418E+03    0.10866E-02   -0.12452E-03  1162   0.330E-01    0.551E-01
DAV:   6    -0.144457321115E+03    0.57130E-03   -0.95837E-04  1104   0.308E-01    0.424E-01
DAV:   7    -0.144457024205E+03    0.29691E-03   -0.62531E-04  1016   0.278E-01    0.316E-01
DAV:   8    -0.144456889089E+03    0.13512E-03   -0.58678E-04   986   0.238E-01    0.248E-01
DAV:   9    -0.144456831377E+03    0.57711E-04   -0.44558E-04   970   0.241E-01    0.185E-01
DAV:  10    -0.144456818058E+03    0.13319E-04   -0.40077E-04   964   0.189E-01    0.149E-01
DAV:  11    -0.144456821693E+03   -0.36354E-05   -0.29702E-04   964   0.199E-01    0.111E-01
DAV:  12    -0.144456833818E+03   -0.12125E-04   -0.24976E-04   958   0.144E-01    0.922E-02
DAV:  13    -0.144456846154E+03   -0.12336E-04   -0.17845E-04   946   0.154E-01    0.697E-02
DAV:  14    -0.144456857719E+03   -0.11566E-04   -0.14108E-04   946   0.108E-01
   1 F= -.14445686E+03 E0= -.14445686E+03  d E =-.325137E-33
```

```
* Integrated atomic properties
# Integrable properties 1 to 4
# Id   cp   ncp   Name  Z   mult     Volume            Pop             Lap          electrons
  1    1    1      O    8   --   8.58168076E+01  9.31298883E+00  8.57610481E+00  7.31143217E+00
  2    2    1      O    8   --   8.58252047E+01  9.50246500E+00  3.68358025E-03  7.31133397E+00
  3    3    2      O    8   --   7.97997062E+01  9.26509262E+00 -4.64192976E-01  7.28449645E+00
  4    4    3      O    8   --   8.78653486E+01  9.43715558E+00  2.58811971E+01  7.27169768E+00
  5    5    2      O    8   --   7.97349866E+01  9.28661944E+00  3.30505501E+01  7.28313913E+00
  6    6    3      O    8   --   8.75305999E+01  9.29611841E+00  1.40133179E+01  7.26794964E+00
  7    7    4      O    8   --   8.75052027E+01  9.29590403E+00  1.58817265E+01  7.26813906E+00
  8    8    5      O    8   --   7.97485774E+01  9.28132819E+00  2.40005894E+01  7.28295371E+00
  9    9    4      O    8   --   8.78592565E+01  9.43611076E+00  1.39083518E+01  7.27175692E+00
  10   10   5      O    8   --   7.98147304E+01  9.26304751E+00 -7.47180558E-01  7.28438499E+00
  11   11   6      O    8   --   8.57932710E+01  9.46331757E+00 -2.92444074E-02  7.31145862E+00
  12   12   6      O    8   --   8.57988761E+01  9.30078286E+00  1.26500835E+01  7.31142500E+00
  13   13   7      Ge   32  --   4.11796486E+01  3.00859060E+01 -3.46396198E-01  1.14844351E+01
  14   14   8      Ge   32  --   4.13167680E+01  2.82959777E+01  2.01351191E+00  1.14688915E+01
  15   15   8      Ge   32  --   4.13107387E+01  2.82845991E+01  3.05325009E+00  1.14687732E+01
  16   16   7      Ge   32  --   4.11747828E+01  3.05851085E+01 -3.00462980E-01  1.14843089E+01
  17   17   9      Po   84  --   1.36321105E+02  9.90704971E+01 -5.20085950E+01  1.61507275E+01
  18   18   10     Po   84  --   2.09677452E+02  7.78180375E+01 -9.36879336E+00  1.71659554E+01
  19   19   10     Po   84  --   2.09715081E+02  7.82892027E+01 -1.20646700E+01  1.71656849E+01
  20   20   9      Po   84  --   1.36382399E+02  1.11348288E+02 -7.77028312E+01  1.61510432E+01
------------------------------------------------------------------------------------------------
  Sum                            1.87017054E+03  5.95918547E+02 -2.68585154E-12  1.99999987E+02
```

The error bar is the root of the sum of the squares of the two changes in each element's mean. It covers the settings and the choice between these two functionals, and not the choice of how to divide space.

| Element | First run (e) | Lighter settings (e) | HSE06 (e) | ± |
| --- | --- | --- | --- | --- |
| Po | +1.299 | +1.304 | +1.342 | 0.038 |
| Ge | +2.498 | +2.499 | +2.523 | 0.025 |
| O | -1.266 | -1.267 | -1.288 | 0.021 |

Hirshfeld's rule divides space otherwise. It shares the density at each point among the atoms in proportion to their free, neutral densities, and usually gives smaller charges. Here it was applied to the smooth valence density of the first run.

```
* Integrated atomic properties
# Integrable properties 1 to 4
# Id   cp   ncp   Name  Z   mult     Volume            Pop             Lap          electrons
  1    1    1      O    8   --   5.59386986E+01  8.29008973E+00 -2.41190380E+00  6.33553233E+00
  2    2    1      O    8   --   5.59433641E+01  8.33869372E+00 -2.41664560E+00  6.33546567E+00
  3    3    2      O    8   --   5.19425755E+01  8.29765455E+00 -2.48996887E+00  6.32258936E+00
  4    4    3      O    8   --   5.59302737E+01  8.33457317E+00 -2.39130177E+00  6.35933375E+00
  5    5    2      O    8   --   5.19594070E+01  8.27149980E+00 -2.48823338E+00  6.32280562E+00
  6    6    3      O    8   --   5.59289470E+01  8.33892900E+00 -2.39190055E+00  6.35940198E+00
  7    7    4      O    8   --   5.59071602E+01  8.33909721E+00 -2.39360507E+00  6.35932915E+00
  8    8    5      O    8   --   5.19645192E+01  8.26879831E+00 -2.48714716E+00  6.32262526E+00
  9    9    4      O    8   --   5.59225730E+01  8.33409902E+00 -2.39308787E+00  6.35929832E+00
  10   10   5      O    8   --   5.19461946E+01  8.29187928E+00 -2.49020767E+00  6.32242978E+00
  11   11   6      O    8   --   5.59222226E+01  8.36398420E+00 -2.41985909E+00  6.33540660E+00
  12   12   6      O    8   --   5.59288817E+01  8.29956075E+00 -2.41281855E+00  6.33555538E+00
  13   13   7      Ge   32  --   9.53635114E+01  3.35997851E+01  4.72825439E+00  1.34813806E+01
  14   14   8      Ge   32  --   9.87003235E+01  3.16000714E+01  4.87087982E+00  1.34943620E+01
  15   15   8      Ge   32  --   9.86949951E+01  3.16868797E+01  4.87011251E+00  1.34943469E+01
  16   16   7      Ge   32  --   9.53638964E+01  3.32900067E+01  4.73364509E+00  1.34813234E+01
  17   17   9      Po   84  --   1.85745135E+02  8.45351320E+01  3.22320302E+00  1.73567261E+01
  18   18   10     Po   84  --   2.27605603E+02  7.92271425E+01  1.76952807E+00  1.76328096E+01
  19   19   10     Po   84  --   2.27659080E+02  7.98383132E+01  1.76973103E+00  1.76326284E+01
  20   20   9      Po   84  --   1.85803180E+02  8.06889794E+01  3.22132546E+00  1.73566521E+01
------------------------------------------------------------------------------------------------
  Sum                            1.87017054E+03  5.54235169E+02  8.33075831E-11  2.00000002E+02
```

critic2 took 5.4 s, reading the grids included, with 16 threads (AMD EPYC).

| Element | Valence | Mean N | Hirshfeld charge (e) | Bader charge (e) |
| --- | --- | --- | --- | --- |
| Po | 18 | 17.495 | +0.505 | +1.299 |
| Ge | 14 | 13.488 | +0.512 | +2.498 |
| O | 6 | 6.339 | -0.339 | -1.266 |

The nominal charges are oxidation states that were assumed with the composition, and not calculated, so they need not be this structure's. Against them the mean Bader charges are Po +1.30 for +2 (65%), Ge +2.50 for +4 (62%) and O -1.27 for -2 (63%).

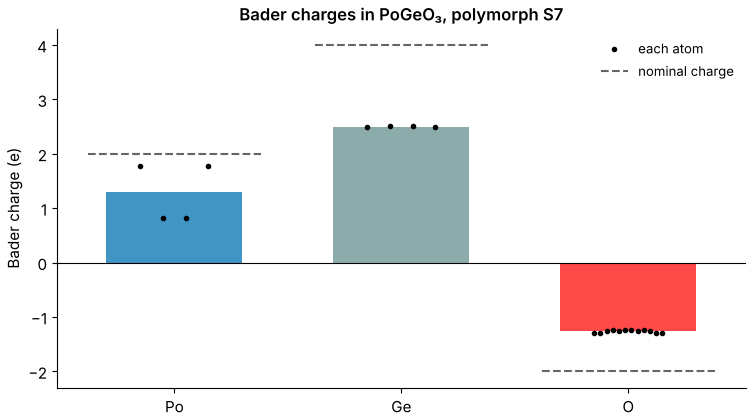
The Bader charge of each atom (dots) and each element's mean (bars), with the assumed nominal charges (dashed).

Neighbours are pairs with no third atom in the sphere that they span, and within 1.2 times either atom's nearest distance, with each distance scaled by the two covalent radii. A contact with under a fifth of the density of the densest one between the same elements is left out, as is one whose line dips twice. Along each pair's straight line the density of all electrons was interpolated, and its least value found. That lies close to the bond critical point of an unbent bond. It is low where closed shells touch, and higher where electrons are shared. Its place divides the distance into two radii.

| Pair | Distance (Å) | In the cell | Least density (e/Å³) | First radius (Å) | Second radius (Å) |
| --- | --- | --- | --- | --- | --- |
| Ge2–O4 | 1.821 | 1 | 0.925 | 0.86 | 0.97 |
| Ge2–O3 | 1.822 | 1 | 0.923 | 0.86 | 0.97 |
| Ge2–O4 | 1.823 | 1 | 0.923 | 0.86 | 0.97 |
| Ge2–O3 | 1.823 | 1 | 0.921 | 0.86 | 0.97 |
| Ge1–O2 | 1.876 | 1 | 0.830 | 0.88 | 0.99 |
| Ge1–O5 | 1.876 | 1 | 0.830 | 0.88 | 0.99 |
| Ge1–O5 | 1.877 | 1 | 0.828 | 0.88 | 0.99 |
| Ge1–O2 | 1.877 | 1 | 0.828 | 0.88 | 0.99 |
| Ge1–O6 | 1.886 | 1 | 0.823 | 0.89 | 1.00 |
| Ge1–O1 | 1.886 | 1 | 0.824 | 0.89 | 1.00 |
| Ge1–O1 | 1.887 | 1 | 0.823 | 0.89 | 1.00 |
| Ge1–O6 | 1.887 | 1 | 0.823 | 0.89 | 1.00 |
| Ge2–O5 | 1.904 | 1 | 0.774 | 0.89 | 1.01 |
| Ge2–O2 | 1.905 | 1 | 0.773 | 0.90 | 1.01 |
| Ge2–O5 | 1.906 | 1 | 0.771 | 0.90 | 1.01 |
| Ge2–O2 | 1.906 | 1 | 0.771 | 0.90 | 1.01 |
| Ge1–O1 | 1.937 | 1 | 0.736 | 0.91 | 1.03 |
| Ge1–O6 | 1.937 | 2 | 0.736 | 0.91 | 1.03 |
| Ge1–O1 | 1.938 | 1 | 0.735 | 0.91 | 1.03 |
| Ge2–O6 | 1.984 | 1 | 0.660 | 0.93 | 1.05 |
| Ge2–O1 | 1.984 | 1 | 0.660 | 0.93 | 1.05 |
| Ge2–O1 | 1.985 | 1 | 0.659 | 0.93 | 1.05 |
| Ge2–O6 | 1.985 | 1 | 0.659 | 0.93 | 1.05 |
| Po1–O3 | 2.208 | 2 | 0.591 | 1.17 | 1.04 |
| Po1–O4 | 2.220 | 1 | 0.575 | 1.18 | 1.04 |
| Po1–O4 | 2.221 | 1 | 0.574 | 1.18 | 1.04 |
| Po2–O5 | 2.283 | 1 | 0.499 | 1.21 | 1.07 |
| Po2–O2 | 2.284 | 1 | 0.498 | 1.21 | 1.07 |
| Po2–O5 | 2.285 | 1 | 0.497 | 1.21 | 1.07 |
| Po2–O2 | 2.286 | 1 | 0.496 | 1.21 | 1.07 |
| Po1–O4 | 2.425 | 2 | 0.395 | 1.29 | 1.14 |
| Po1–O3 | 2.444 | 1 | 0.380 | 1.30 | 1.15 |
| Po1–O3 | 2.445 | 1 | 0.380 | 1.30 | 1.15 |
| Po1–Po2 | 3.169 | 1 | 0.302 | 1.55 | 1.62 |
| Po1–Po2 | 3.170 | 1 | 0.302 | 1.55 | 1.62 |
| Po1–Po2 | 3.179 | 1 | 0.297 | 1.53 | 1.65 |
| Po1–Po2 | 3.182 | 1 | 0.296 | 1.53 | 1.65 |

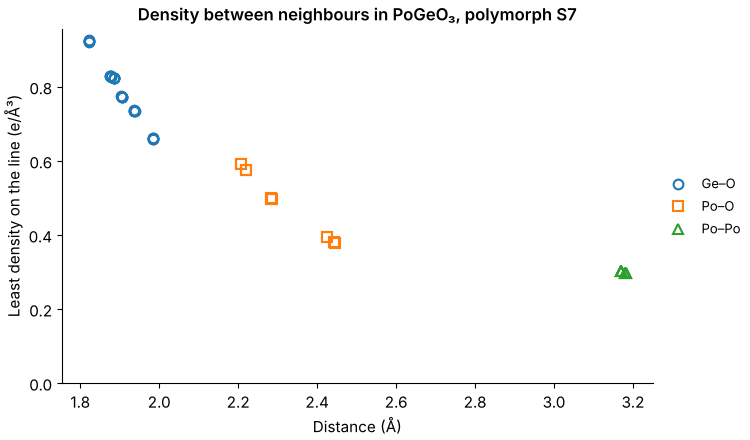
The least electron density on the straight line between each pair of neighbours, against their distance.

This is the density in e/Å³ along the densest contact of each pair of elements, against the share of the way from the first atom to the second.

| Share | Ge–O, 1.82 Å | Po–O, 2.21 Å | Po–Po, 3.17 Å |
| --- | --- | --- | --- |
| 0.15 | 58.6 | 48.3 | 17.1 |
| 0.20 | 26.5 | 21.1 | 5.72 |
| 0.25 | 10.6 | 10.3 | 2.06 |
| 0.30 | 4.32 | 4.76 | 0.979 |
| 0.35 | 2.01 | 2.3 | 0.6 |
| 0.40 | 1.2 | 1.24 | 0.425 |
| 0.45 | 0.948 | 0.786 | 0.339 |
| 0.50 | 0.945 | 0.614 | 0.304 |
| 0.55 | 1.1 | 0.601 | 0.314 |
| 0.60 | 1.39 | 0.719 | 0.378 |
| 0.65 | 1.88 | 1 | 0.538 |
| 0.70 | 2.62 | 1.53 | 0.925 |
| 0.75 | 3.68 | 2.42 | 2.04 |
| 0.80 | 5.05 | 3.82 | 5.76 |
| 0.85 | 6.83 | 5.71 | 17.1 |

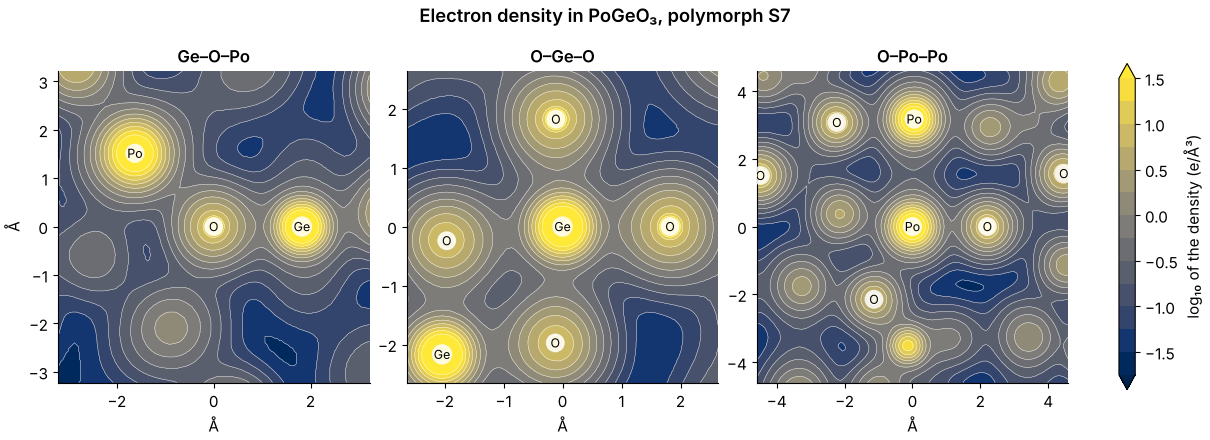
The density of all electrons in planes through Ge–O–Po, O–Ge–O and O–Po–Po, with contours a quarter of a decade apart. Atoms within 0.35 Å of a plane are labelled.

The electron localisation function, ELF, is near 1 where electrons pair, 0.5 in a uniform gas, and near 0 between closed shells. It was found from the smooth valence orbitals on a grid of 30×42×56 points, so it is only qualitative near a nucleus, and means nothing inside the cores. These are its values along the same lines.

| Share | Ge–O | Po–O | Po–Po |
| --- | --- | --- | --- |
| 0.25 | 0.04 | 0.21 | 0.46 |
| 0.30 | 0.10 | 0.26 | 0.58 |
| 0.35 | 0.17 | 0.37 | 0.59 |
| 0.40 | 0.24 | 0.40 | 0.67 |
| 0.45 | 0.32 | 0.33 | 0.72 |
| 0.50 | 0.46 | 0.25 | 0.68 |
| 0.55 | 0.64 | 0.30 | 0.62 |
| 0.60 | 0.77 | 0.48 | 0.53 |
| 0.65 | 0.82 | 0.69 | 0.48 |
| 0.70 | 0.82 | 0.80 | 0.52 |
| 0.75 | 0.78 | 0.82 | 0.43 |

| Pair | Mean ELF where the density is least |
| --- | --- |
| Ge–O | 0.35 |
| Po–O | 0.24 |
| Po–Po | 0.66 |

Its maxima above 0.6 that lie over 0.45 Å from every nucleus mark bonding pairs, lone pairs, or the closed outer shell of an anion or a cation. One this close to a heavy atom can lie inside its core. In a void with almost no density the function is unreliable. Those over 0.5 Å beyond the nearest atom's covalent radius aren't listed. This is the highest beside each site.

| Nearest site | ELF | Fractional position | Distance (Å) | Next nearest | Its distance (Å) |
| --- | --- | --- | --- | --- | --- |
| O1 | 0.89 | 0.833 0.810 0.089 | 0.58 | Ge1 | 2.24 |
| O6 | 0.89 | 0.167 0.190 0.911 | 0.58 | Ge1 | 2.24 |
| O2 | 0.89 | 0.200 0.310 0.304 | 0.65 | Ge2 | 2.21 |
| O5 | 0.89 | 0.800 0.690 0.696 | 0.66 | Ge2 | 2.21 |
| O3 | 0.88 | 0.233 0.929 0.536 | 0.60 | Ge2 | 2.07 |
| O4 | 0.88 | 0.767 0.071 0.464 | 0.60 | Ge2 | 2.07 |
| Po2 | 0.78 | 0.267 0.524 0.036 | 1.46 | O1 | 2.52 |

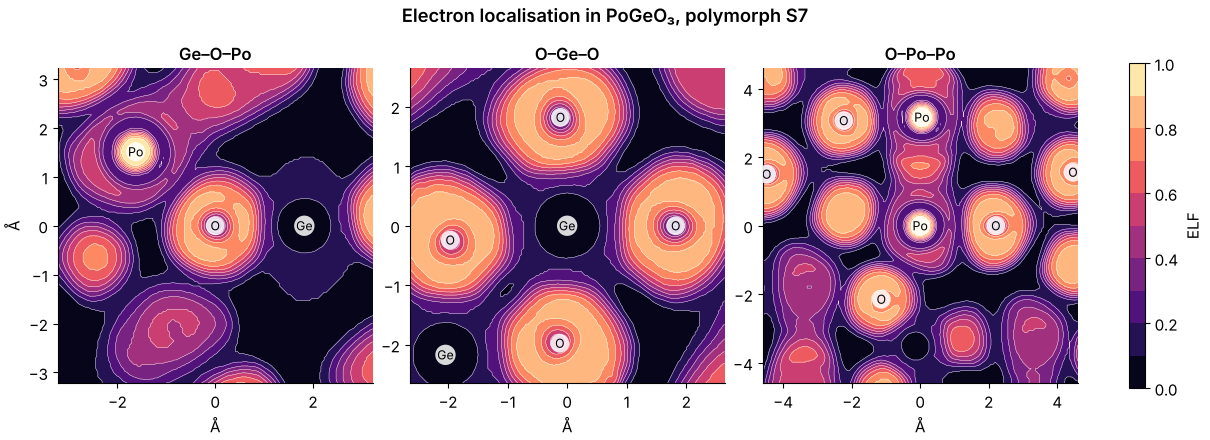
The electron localisation function of the valence electrons in planes through Ge–O–Po, O–Ge–O and O–Po–Po. Atoms within 0.35 Å of a plane are labelled, and values inside their cores mean nothing. Any specks or ragged edges where the density is low are numerical noise.

VASP averages an electron's electrostatic energy in the smooth density over a small sphere round each nucleus. Between atoms of one element, a lower energy tends to bind the core electrons more tightly. It isn't a core level, which also feels exchange and correlation, and the true shape of the atom's own shells inside its sphere. So calculated core levels can split by more or less. These are VASP's values in eV, with the atoms in order of atomic number.

```
 average (electrostatic) potential at core
       1-120.0801       2-120.0809       3-120.1481       4-119.6285       5-120.1440
       6-119.6276       7-119.6288       8-120.1461       9-119.6286      10-120.1490
      11-120.0843      12-120.0799      13 -35.8116      14 -35.6199      15 -35.6191
      16 -35.8128      17 -65.6294      18 -64.6405      19 -64.6414      20 -65.6299
```

| Site | Energy at the core (eV) | Below the element's mean (eV) | Madelung potential of the Bader charges (V) | Of the nominal charges (V) |
| --- | --- | --- | --- | --- |
| Po1 | -65.630 | +0.49 | -17.20 | -24.21 |
| Po2 | -64.641 | -0.49 | -8.10 | -16.75 |
| Ge1 | -35.812 | +0.10 | -27.20 | -40.95 |
| Ge2 | -35.620 | -0.10 | -28.75 | -46.15 |
| O1 | -120.081 | +0.13 | +17.77 | +30.45 |
| O2 | -120.146 | +0.19 | +15.31 | +25.08 |
| O3 | -119.628 | -0.32 | +13.75 | +18.20 |
| O4 | -119.629 | -0.32 | +13.75 | +18.21 |
| O5 | -120.148 | +0.20 | +15.30 | +25.07 |
| O6 | -120.082 | +0.13 | +17.78 | +30.46 |

The Madelung potentials are Ewald sums over point charges at the other nuclei. A higher one binds electrons more tightly, but it leaves out the atom's own charge and the shapes of its neighbours, so it need not follow small shifts. Their energy, E = ½ Σ qV, is -14.79 eV per atom with the Bader charges and -36.26 with the nominal ones.
